# Inelastic neutron scattering: TbNd2Zr3, polymorph F1

TbNd2Zr3 is treated as an alloy, with no charges.

The phonons here are calculated in the learned interatomic potential that was used for the structure search.

A neutron that creates a phonon loses that phonon's energy, so the scattering at each momentum transfer Q maps the spectrum. For one mode of angular frequency ω and eigenvector e, the strength is |Σ b·exp(−Q·U·Q/2)·(Q·e)/√m|²·(n + 1)·ħ/(2ω). Σ runs over the primitive cell's N atoms, b is the natural element's coherent scattering length in pymatgen's table, U the atom's mean square displacement, m its mass and n the mode's occupation. The dynamical matrix is taken at Q with the atoms' positions in its phases, so e already holds the phase factor through which the atoms interfere. S(Q, E) is the sum of the strengths in an energy bin, averaged over the directions of Q, and divided by N and by the bin's width. Modes under 0.1 THz are left out.

Polymorph F1's values are those of ordering F1-1 (Pbcm, 24 atoms) alone. It stands for 99% of the weight at 300 K, which is its own and that of any other orderings that weren't calculated and are assigned to it. It is periodic, so disorder among the sites isn't included.

## Polymorph F1

The phonons are the learned potential's, from a supercell of 1464 atoms. In each of 40 shells of Q, 0.25 1/Å thick, 100 vectors were drawn at random. The table gives S(Q, E) in thousandths of fm² per meV and atom, averaged over ranges of Q in 1/Å. Empty rows are skipped. Below the optical modes the scattering comes from few of the vectors, and is the least sure. Warming fills the low modes, but its thermal factor also weakens every one-phonon line, so the warm spectrum can lie under the cold one at high energies.

| Energy (meV) | 20 K, Q 0 to 2 | 20 K, Q 2 to 4 | 20 K, Q 4 to 6 | 20 K, Q 6 to 8 | 20 K, Q 8 to 10 | 300 K, Q 2 to 10 |
| --- | --- | --- | --- | --- | --- | --- |
| 0.0 to 0.6 | 0.0 | 0.0 | 0.2 | 14.7 | 14.0 | 43.2 |
| 0.6 to 1.3 | 0.5 | 19.8 | 20.4 | 80.9 | 54.0 | 316.3 |
| 1.3 to 1.9 | 0.5 | 31.6 | 42.1 | 138.4 | 182.2 | 518.8 |
| 1.9 to 2.6 | 1.2 | 44.7 | 74.4 | 189.1 | 312.0 | 646.4 |
| 2.6 to 3.2 | 1.7 | 35.4 | 87.0 | 176.5 | 303.6 | 544.3 |
| 3.2 to 3.8 | 3.8 | 54.3 | 136.4 | 263.4 | 494.2 | 728.9 |
| 3.8 to 4.5 | 4.3 | 70.6 | 133.5 | 298.1 | 417.6 | 661.5 |
| 4.5 to 5.1 | 3.9 | 58.9 | 154.9 | 269.6 | 465.0 | 617.2 |
| 5.1 to 5.8 | 7.9 | 78.7 | 208.1 | 347.7 | 590.7 | 719.8 |
| 5.8 to 6.4 | 7.6 | 67.6 | 194.5 | 330.9 | 506.6 | 608.1 |
| 6.4 to 7.1 | 8.9 | 93.7 | 212.2 | 385.0 | 621.8 | 676.7 |
| 7.1 to 7.7 | 8.8 | 87.6 | 214.1 | 371.3 | 602.2 | 614.5 |
| 7.7 to 8.3 | 7.3 | 65.4 | 182.8 | 329.1 | 520.7 | 503.0 |
| 8.3 to 9.0 | 7.2 | 63.2 | 158.9 | 314.6 | 452.2 | 440.4 |
| 9.0 to 9.6 | 7.1 | 63.5 | 164.3 | 307.8 | 501.0 | 441.6 |
| 9.6 to 10.3 | 7.8 | 56.1 | 167.2 | 305.4 | 435.9 | 399.9 |
| 10.3 to 10.9 | 9.3 | 64.6 | 182.5 | 353.5 | 521.6 | 439.1 |
| 10.9 to 11.5 | 10.3 | 75.1 | 200.4 | 362.0 | 600.9 | 462.2 |
| 11.5 to 12.2 | 5.2 | 45.7 | 112.1 | 247.8 | 380.0 | 305.5 |
| 12.2 to 12.8 | 3.7 | 36.5 | 102.7 | 179.0 | 263.1 | 232.0 |
| 12.8 to 13.5 | 2.7 | 24.1 | 67.8 | 116.6 | 176.7 | 152.9 |
| 13.5 to 14.1 | 2.2 | 19.0 | 54.0 | 106.5 | 171.1 | 134.8 |
| 14.1 to 14.8 | 1.8 | 17.8 | 45.8 | 83.0 | 126.2 | 101.8 |
| 14.8 to 15.4 | 3.2 | 26.9 | 76.2 | 131.5 | 228.7 | 167.2 |
| 15.4 to 16.0 | 2.8 | 19.9 | 49.7 | 95.9 | 141.8 | 108.5 |
| 16.0 to 16.7 | 2.3 | 13.7 | 38.4 | 75.6 | 111.6 | 82.8 |
| 16.7 to 17.3 | 3.0 | 19.2 | 49.5 | 90.8 | 147.9 | 103.8 |
| 17.3 to 18.0 | 3.1 | 21.2 | 55.9 | 94.3 | 167.5 | 111.6 |
| 18.0 to 18.6 | 5.0 | 25.1 | 69.9 | 119.5 | 178.1 | 126.9 |
| 18.6 to 19.2 | 3.7 | 20.8 | 54.3 | 103.3 | 152.4 | 105.0 |
| 19.2 to 19.9 | 3.0 | 16.2 | 38.1 | 85.6 | 121.6 | 81.0 |
| 19.9 to 20.5 | 5.8 | 25.6 | 70.8 | 142.9 | 217.3 | 139.0 |
| 20.5 to 21.2 | 4.6 | 21.3 | 48.4 | 106.4 | 148.9 | 97.4 |
| 21.2 to 21.8 | 5.0 | 22.2 | 57.5 | 101.4 | 164.6 | 101.9 |
| 21.8 to 22.5 | 4.8 | 20.2 | 56.9 | 94.7 | 152.0 | 93.9 |
| 22.5 to 23.1 | 4.5 | 19.3 | 56.0 | 102.4 | 144.5 | 91.8 |
| 23.1 to 23.7 | 3.1 | 12.4 | 32.6 | 56.8 | 87.8 | 53.8 |
| 23.7 to 24.4 | 1.8 | 6.7 | 21.4 | 36.7 | 47.3 | 31.6 |
| 24.4 to 25.0 | 0.5 | 1.1 | 3.0 | 7.7 | 12.2 | 6.4 |

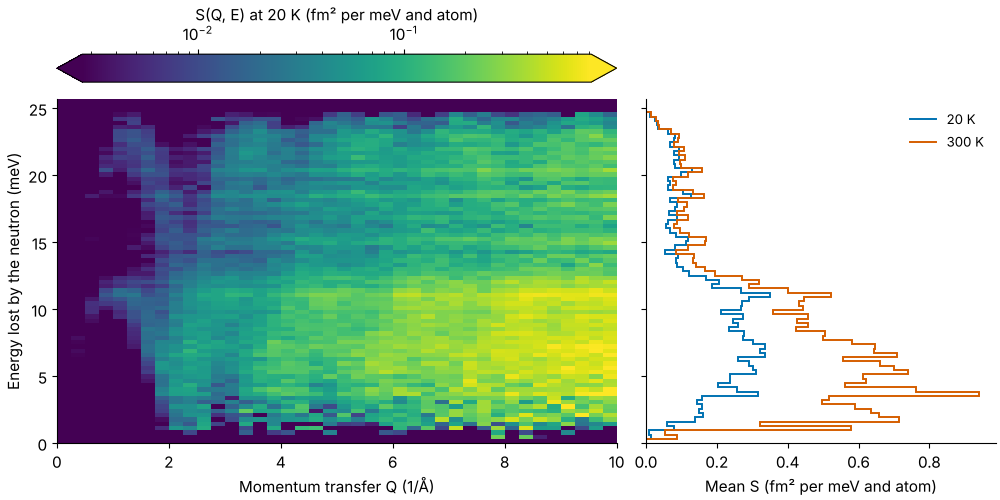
The coherent one-phonon scattering by a powder of F1 at 20 K (left, on a logarithmic scale), and its mean over Q from 2 to 10 1/Å at two temperatures (right). The speckle comes from sampling 100 vectors in each shell of Q.

These are the peaks of the mean spectrum at 20 K. A peak is a bin, 0.32 meV wide, that stands over three combined standard errors above the dip between it and any higher one. The search starts after the first bin that lies wholly above 0.1 THz, and at most the ten highest are listed.

| Energy (meV) | THz | S (fm² per meV and atom) | Standard error of S over ten batches of directions |
| --- | --- | --- | --- |
| 3.7 | 0.89 | 0.3170 | ±0.0245 |
| 5.3 | 1.28 | 0.3093 | ±0.0130 |
| 7.2 | 1.75 | 0.3360 | ±0.0075 |
| 9.5 | 2.29 | 0.2727 | ±0.0094 |
| 11.1 | 2.68 | 0.3507 | ±0.0096 |
| 15.2 | 3.68 | 0.1178 | ±0.0044 |
| 17.8 | 4.31 | 0.0888 | ±0.0053 |
| 18.4 | 4.46 | 0.1273 | ±0.0046 |
| 20.4 | 4.93 | 0.1306 | ±0.0017 |
| 22.0 | 5.31 | 0.0930 | ±0.0028 |

## Limits

The bars cover the sampling alone. Incoherent scattering, absorption, scattering by several phonons and the modes' widths are left out, as is which Q and E an instrument can reach.
